# The statistical mechanics of Ce3Sc5Al8O24

The nominal charges in Ce3Sc5Al8O24 are Ce +3, Sc +3, Al +3 and O -2. This works out the orderings within each of its polymorphs, which polymorph is lowest at each temperature, and whether it would split into other compounds. These energies come from a learned interatomic potential, not from DFT, and are for static structures at zero pressure. Heights are in meV per atom above the lowest state that the search found. A structure is given by its space group, its conventional cell in Å and degrees, and one atom of each site, with its Wyckoff position and fractional coordinates. Wave vectors and meshes refer to the primitive cell that was calculated, which isn't always the one printed. An atom's neighbours are those within 1.2 times the distance of its nearest, with each distance scaled by the two atoms' covalent radii, and any within the sum of those radii.

## Exchanges

The energy in eV to exchange two atoms and relax, from the cheapest to the dearest exchange tried:
In S1, in a cell of 40 atoms: Al with Sc, 1.66 to 2.21; Al with Ce, 3.48 to 4.84; Sc with Ce, 0.00 to 2.09.
In S2, in a cell of 40 atoms: Al with Sc, 1.63 to 2.21; Al with Ce, 2.80 to 4.19; Sc with Ce, 0.00 to 0.68.
In S3, in a cell of 40 atoms: Al with Sc, 1.64 to 2.06; Al with Ce, 4.50 to 7.25; Sc with Ce, 0.00 to 1.62.

## Framework F1

Framework F1 was taken from state S1. In its cell of 40 atoms, Sc and Ce share sites, which gives 56 arrangements. With the shared sites taken as alike it has space group C2/c, and 4 symmetry operations map the cell on itself. Symmetry leaves 14 distinct ones, and all were relaxed.

At 300 K, kT = 0.02585 eV. For F1, the 10 largest terms g exp(−ΔE/kT), with ΔE in eV for the cell of 40 atoms above its lowest ordering, and g the number of arrangements that an ordering stands for:
4 × exp(−0.0000/0.02585) = 4
4 × exp(−1.8459/0.02585) = 3.908e-31
4 × exp(−1.8584/0.02585) = 2.412e-31
4 × exp(−2.0560/0.02585) = 1.156e-34
4 × exp(−2.0877/0.02585) = 3.388e-35
4 × exp(−2.3730/0.02585) = 5.471e-40
4 × exp(−2.5998/0.02585) = 8.446e-44
4 × exp(−3.2304/0.02585) = 2.153e-54
4 × exp(−3.3176/0.02585) = 7.393e-56
4 × exp(−3.5508/0.02585) = 8.924e-60
The other 4 orderings add 0.
Z = 4, so F = −kT ln Z = -0.0358 eV for the cell, or -0.90 meV/atom. The mean ΔE is 0.0000 eV, so S = ln Z + ⟨ΔE⟩/kT = 1.386 + 0.000 = 1.386 k for the cell, against ln 56 = 4.025 k for a random arrangement.

At 900 K, kT = 0.07756 eV. For F1, the 10 largest terms g exp(−ΔE/kT), with ΔE in eV for the cell of 40 atoms above its lowest ordering, and g the number of arrangements that an ordering stands for:
4 × exp(−0.0000/0.07756) = 4
4 × exp(−1.8459/0.07756) = 1.842e-10
4 × exp(−1.8584/0.07756) = 1.568e-10
4 × exp(−2.0560/0.07756) = 1.227e-11
4 × exp(−2.0877/0.07756) = 8.153e-12
4 × exp(−2.3730/0.07756) = 2.061e-13
4 × exp(−2.5998/0.07756) = 1.106e-14
4 × exp(−3.2304/0.07756) = 3.254e-18
4 × exp(−3.3176/0.07756) = 1.058e-18
4 × exp(−3.5508/0.07756) = 5.227e-20
The other 4 orderings add 0.
Z = 4, so F = −kT ln Z = -0.1075 eV for the cell, or -2.69 meV/atom. The mean ΔE is 0.0000 eV, so S = ln Z + ⟨ΔE⟩/kT = 1.386 + 0.000 = 1.386 k for the cell, against ln 56 = 4.025 k for a random arrangement.

For F1 against temperature: the mean energy and the free energy of the arrangements (meV/atom above the lowest state, without vibrations), their entropy and heat capacity (k per atom), the lowest ordering's share, and the Warren–Cowley parameters of nearest shared sites (Sc-Ce), which are negative where unlike neighbours are commoner than by chance. Where the atoms' sizes differ much, that shell can miss the longer bonds, and since the parameters are normalised by the overall composition they can then pass their usual bounds. An ordering's symmetry copies count as arrangements here. A random arrangement's entropy is 0.101 k per atom.
100 K: E 0.0, F -0.3, S 0.035, C 0.000, lowest 100%, α -0.20
200 K: E 0.0, F -0.6, S 0.035, C 0.000, lowest 100%, α -0.20
300 K: E 0.0, F -0.9, S 0.035, C 0.000, lowest 100%, α -0.20
450 K: E 0.0, F -1.4, S 0.035, C 0.000, lowest 100%, α -0.20
600 K: E 0.0, F -1.8, S 0.035, C 0.000, lowest 100%, α -0.20
750 K: E 0.0, F -2.2, S 0.035, C 0.000, lowest 100%, α -0.20
900 K: E 0.0, F -2.7, S 0.035, C 0.000, lowest 100%, α -0.20
1050 K: E 0.0, F -3.1, S 0.035, C 0.000, lowest 100%, α -0.20
1200 K: E 0.0, F -3.6, S 0.035, C 0.000, lowest 100%, α -0.20
1500 K: E 0.0, F -4.5, S 0.035, C 0.000, lowest 100%, α -0.20
1800 K: E 0.0, F -5.4, S 0.035, C 0.000, lowest 100%, α -0.20

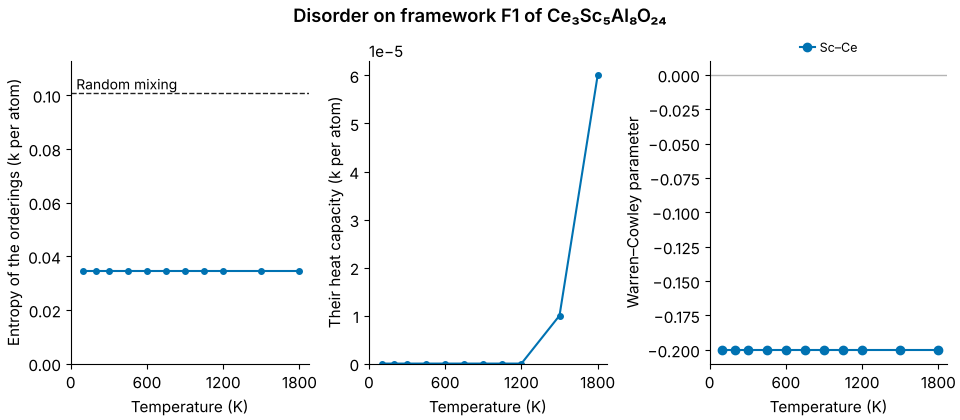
The orderings of framework F1 in equilibrium, without vibrations. Their entropy is 0.035 k per atom at 300 K and 0.035 at 900 K, against 0.101 for random mixing. A negative Warren–Cowley parameter means that unlike neighbours are commoner than by chance.

The lowest ordering of F1:
P1; a 6.724, b 7.847, c 9.416, α 101.7, β 100.7, γ 92.1
Ce 0.823 0.215 0.036
Ce 0.822 0.715 0.536
Ce 0.182 0.284 0.467
Sc 0.411 0.424 0.831
Sc 0.591 0.577 0.171
Sc 0.213 0.772 0.977
Sc 0.408 0.918 0.327
Sc 0.598 0.082 0.672
Al 0.305 0.192 0.078
Al 0.121 0.039 0.740
Al 0.889 0.952 0.262
Al 0.701 0.805 0.921
Al 0.312 0.699 0.589
Al 0.118 0.544 0.236
Al 0.890 0.466 0.770
Al 0.696 0.302 0.421
O 0.185 0.818 0.723
O 0.109 0.113 0.925
O 0.136 0.507 0.876
O 0.485 0.332 0.036
O 0.618 0.990 0.860
O 0.300 0.179 0.696
O 0.701 0.822 0.306
O 0.374 0.995 0.127
O 0.508 0.677 0.966
O 0.870 0.522 0.137
O 0.902 0.892 0.073
O 0.827 0.175 0.296
O 0.179 0.321 0.206
O 0.123 0.603 0.428
O 0.131 0.974 0.370
O 0.487 0.835 0.538
O 0.610 0.485 0.359
O 0.290 0.678 0.181
O 0.709 0.327 0.811
O 0.394 0.511 0.643
O 0.515 0.164 0.461
O 0.878 0.021 0.632
O 0.888 0.400 0.577
O 0.817 0.680 0.789
Ce has 8 O at 2.36–2.72 Å; Sc has 5 or 6 O at 2.01–2.46 Å; Al has 4 O at 1.73–1.79 Å.
Volume 11.92 Å³/atom. Energy 0.0 meV/atom.

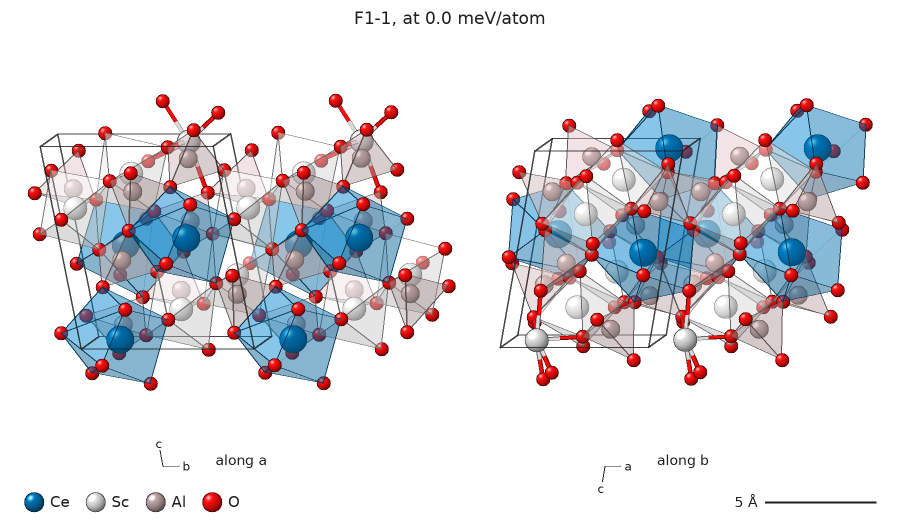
F1-1, at 0.0 meV/atom, seen along a (left) and along b (right), with its conventional cell outlined. Polyhedra are drawn round Ce, Sc and Al where four to nine neighbours enclose it.

The special quasirandom structure of F1, relaxed:
P1; a 6.750, b 8.042, c 9.214, α 102.0, β 96.7, γ 93.5
Ce 0.383 0.411 0.825
Ce 0.583 0.575 0.192
Ce 0.823 0.214 0.022
Sc 0.210 0.779 0.985
Sc 0.402 0.933 0.331
Sc 0.603 0.069 0.664
Sc 0.794 0.736 0.531
Sc 0.213 0.264 0.473
Al 0.303 0.196 0.096
Al 0.121 0.027 0.741
Al 0.897 0.963 0.254
Al 0.702 0.800 0.902
Al 0.284 0.700 0.590
Al 0.104 0.552 0.262
Al 0.886 0.464 0.745
Al 0.731 0.297 0.426
O 0.204 0.825 0.755
O 0.131 0.154 0.926
O 0.096 0.534 0.879
O 0.500 0.309 0.045
O 0.627 0.988 0.856
O 0.293 0.146 0.663
O 0.718 0.845 0.326
O 0.357 0.998 0.128
O 0.503 0.690 0.963
O 0.886 0.500 0.140
O 0.907 0.877 0.055
O 0.812 0.170 0.268
O 0.216 0.346 0.249
O 0.073 0.661 0.447
O 0.132 0.016 0.361
O 0.480 0.825 0.533
O 0.670 0.501 0.413
O 0.266 0.696 0.198
O 0.713 0.314 0.791
O 0.338 0.494 0.601
O 0.524 0.171 0.460
O 0.882 0.984 0.639
O 0.942 0.343 0.569
O 0.776 0.660 0.741
Ce has 6 O at 2.25–2.49 Å; Sc has 6 O at 2.00–2.35 Å; Al has 4 O at 1.72–1.85 Å.
Volume 12.10 Å³/atom. Energy +89.8 meV/atom.

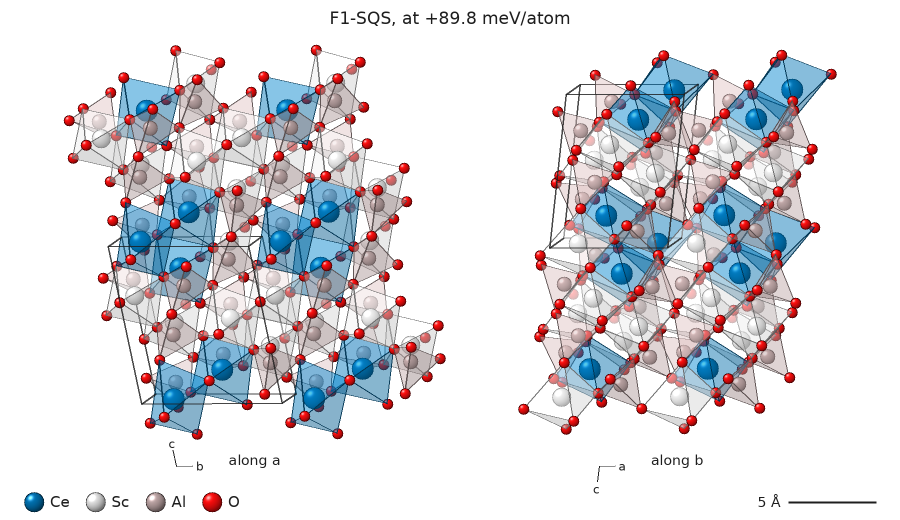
F1-SQS, at +89.8 meV/atom, seen along a (left) and along b (right), with its conventional cell outlined. Polyhedra are drawn round Ce, Sc and Al.

## Framework F2

Framework F2 was taken from state S2. In its cell of 40 atoms, Sc and Ce share sites, which gives 56 arrangements. With the shared sites taken as alike it has space group Pnma, and 16 symmetry operations map the cell on itself. Symmetry leaves 5 distinct ones, and all were relaxed.

At 300 K, kT = 0.02585 eV. For F2, the 5 largest terms g exp(−ΔE/kT), with ΔE in eV for the cell of 40 atoms above its lowest ordering, and g the number of arrangements that an ordering stands for:
16 × exp(−0.0000/0.02585) = 16
8 × exp(−0.4248/0.02585) = 5.845e-07
8 × exp(−0.4258/0.02585) = 5.614e-07
16 × exp(−0.5288/0.02585) = 2.093e-08
8 × exp(−0.6850/0.02585) = 2.49e-11
Z = 16, so F = −kT ln Z = -0.0717 eV for the cell, or -1.79 meV/atom. The mean ΔE is 0.0000 eV, so S = ln Z + ⟨ΔE⟩/kT = 2.773 + 0.000 = 2.773 k for the cell, against ln 56 = 4.025 k for a random arrangement.

At 900 K, kT = 0.07756 eV. For F2, the 5 largest terms g exp(−ΔE/kT), with ΔE in eV for the cell of 40 atoms above its lowest ordering, and g the number of arrangements that an ordering stands for:
16 × exp(−0.0000/0.07756) = 16
8 × exp(−0.4248/0.07756) = 0.03344
8 × exp(−0.4258/0.07756) = 0.033
16 × exp(−0.5288/0.07756) = 0.0175
8 × exp(−0.6850/0.07756) = 0.001168
Z = 16.09, so F = −kT ln Z = -0.2154 eV for the cell, or -5.39 meV/atom. The mean ΔE is 0.0024 eV, so S = ln Z + ⟨ΔE⟩/kT = 2.778 + 0.031 = 2.809 k for the cell, against ln 56 = 4.025 k for a random arrangement.

For F2 against temperature: the mean energy and the free energy of the arrangements (meV/atom above the lowest state, without vibrations), their entropy and heat capacity (k per atom), the lowest ordering's share, and the Warren–Cowley parameters of nearest shared sites (Sc-Ce), which are negative where unlike neighbours are commoner than by chance. Where the atoms' sizes differ much, that shell can miss the longer bonds, and since the parameters are normalised by the overall composition they can then pass their usual bounds. An ordering's symmetry copies count as arrangements here. A random arrangement's entropy is 0.101 k per atom.
100 K: E +17.4, F +16.8, S 0.069, C 0.000, lowest 100%, α 0.29
200 K: E +17.4, F +16.2, S 0.069, C 0.000, lowest 100%, α 0.29
300 K: E +17.4, F +15.6, S 0.069, C 0.000, lowest 100%, α 0.29
450 K: E +17.4, F +14.7, S 0.069, C 0.000, lowest 100%, α 0.29
600 K: E +17.4, F +13.8, S 0.069, C 0.001, lowest 100%, α 0.29
750 K: E +17.5, F +12.9, S 0.070, C 0.002, lowest 100%, α 0.29
900 K: E +17.5, F +12.0, S 0.070, C 0.004, lowest 99%, α 0.29
1050 K: E +17.6, F +11.1, S 0.071, C 0.008, lowest 99%, α 0.28
1200 K: E +17.7, F +10.2, S 0.072, C 0.011, lowest 98%, α 0.28
1500 K: E +18.1, F +8.3, S 0.076, C 0.017, lowest 95%, α 0.26
1800 K: E +18.5, F +6.3, S 0.079, C 0.020, lowest 91%, α 0.23

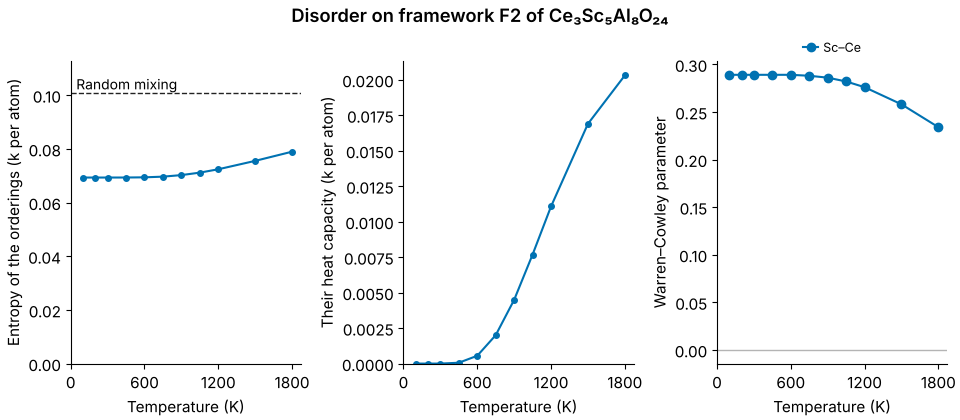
The orderings of framework F2 in equilibrium, without vibrations. Their entropy is 0.069 k per atom at 300 K and 0.070 at 900 K, against 0.101 for random mixing. A negative Warren–Cowley parameter means that unlike neighbours are commoner than by chance.

The lowest ordering of F2:
P1; a 5.078, b 5.254, c 14.711, α 89.8, β 90.0, γ 89.7
Ce 0.009 0.530 0.501
Ce 0.488 0.034 0.497
Ce 0.509 0.966 0.757
Sc 0.986 0.432 0.246
Sc 0.019 0.564 0.002
Sc 0.987 0.440 0.756
Sc 0.513 0.932 0.246
Sc 0.482 0.072 0.006
Al 0.004 0.000 0.632
Al 0.006 0.997 0.363
Al 0.997 0.998 0.124
Al 0.998 0.003 0.885
Al 0.497 0.501 0.633
Al 0.491 0.499 0.364
Al 0.501 0.502 0.124
Al 0.509 0.503 0.885
O 0.946 0.993 0.498
O 0.114 0.044 0.242
O 0.880 0.950 0.004
O 0.059 0.043 0.759
O 0.726 0.227 0.646
O 0.702 0.203 0.341
O 0.687 0.191 0.154
O 0.710 0.213 0.863
O 0.221 0.282 0.614
O 0.199 0.297 0.385
O 0.189 0.308 0.094
O 0.207 0.297 0.912
O 0.552 0.499 0.497
O 0.382 0.543 0.243
O 0.621 0.460 0.006
O 0.393 0.508 0.760
O 0.290 0.787 0.613
O 0.297 0.798 0.384
O 0.307 0.807 0.094
O 0.309 0.805 0.910
O 0.797 0.705 0.655
O 0.795 0.703 0.342
O 0.807 0.694 0.157
O 0.819 0.689 0.854
Ce has 8 or 9 O at 2.28–2.76 Å (uncounted ones from 2.76); Sc has 6 to 8 O at 2.09–2.51 Å (uncounted ones from 2.54); Al has 6 O at 1.83–2.02 Å.
Volume 9.81 Å³/atom. Energy +17.4 meV/atom.

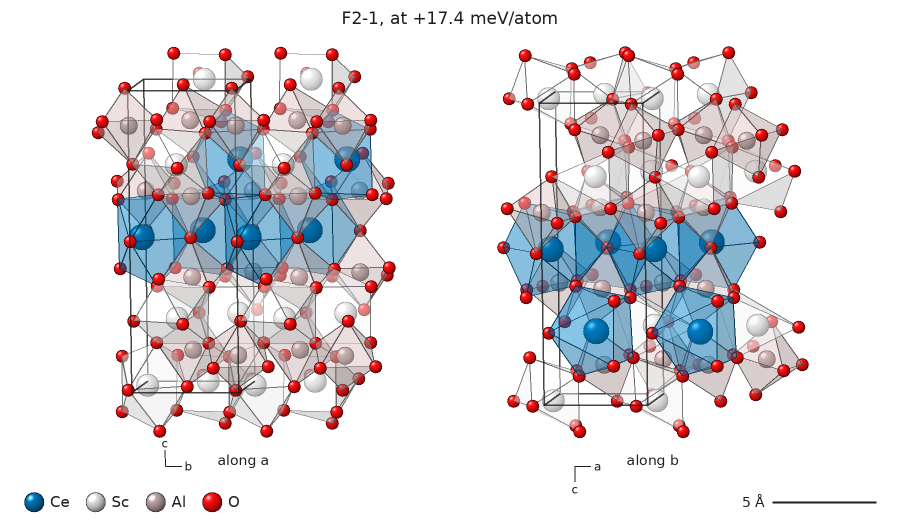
F2-1, at +17.4 meV/atom, seen along a (left) and along b (right), with its conventional cell outlined. Polyhedra are drawn round Ce, Sc and Al.

The special quasirandom structure of F2, relaxed:
Pm; a 5.097, b 14.712, c 5.261, α 90.0, β 91.1, γ 90.0
Ce 1a 0.486 0.000 0.958
Ce 2c 0.509 0.745 0.040
Sc 1a 0.007 0.000 0.443
Sc 2c 0.986 0.751 0.555
Sc 1b 0.016 0.500 0.441
Sc 1b 0.487 0.500 0.925
Al 2c 0.998 0.381 0.998
Al 2c 0.997 0.127 0.999
Al 2c 0.505 0.380 0.499
Al 2c 0.496 0.126 0.497
O 2c 0.059 0.253 0.950
O 1a 0.938 0.000 0.046
O 1b 0.885 0.500 0.055
O 2c 0.307 0.406 0.196
O 2c 0.287 0.110 0.210
O 2c 0.818 0.348 0.314
O 2c 0.799 0.153 0.301
O 2c 0.389 0.255 0.497
O 1a 0.603 0.000 0.495
O 1b 0.617 0.500 0.531
O 2c 0.704 0.362 0.795
O 2c 0.706 0.144 0.785
O 2c 0.205 0.409 0.704
O 2c 0.192 0.099 0.692
Ce has 8 O at 2.27–2.59 Å; Sc has 5 to 8 O at 2.08–2.49 Å (uncounted ones from 2.53); Al has 6 O at 1.85–1.98 Å.
Volume 9.86 Å³/atom. Energy +34.5 meV/atom.

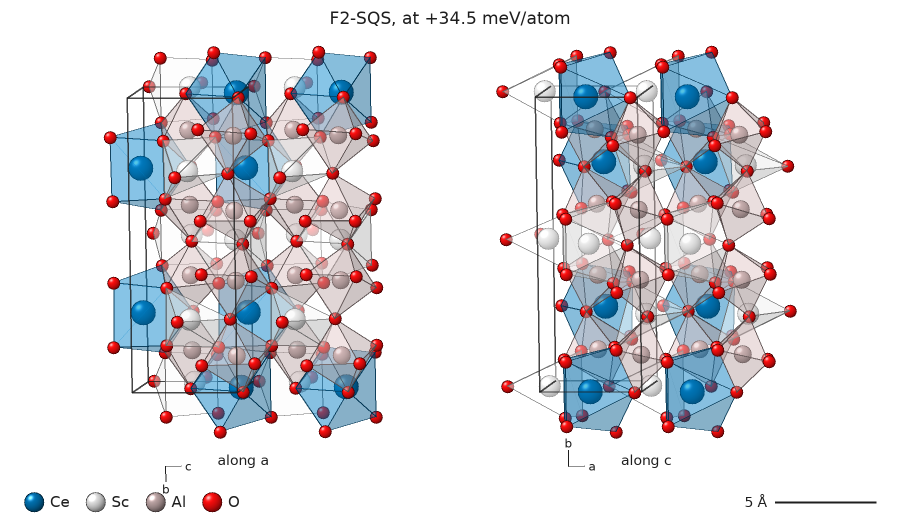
F2-SQS, at +34.5 meV/atom, seen along a (left) and along c (right), with its conventional cell outlined. Polyhedra are drawn round Ce, Sc and Al.

## Framework F3

Framework F3 was taken from state S3. In its cell of 40 atoms, Sc and Ce share sites, which gives 56 arrangements. With the shared sites taken as alike it has space group R3, and 6 symmetry operations map the cell on itself. Symmetry leaves 10 distinct ones, and all were relaxed.

At 300 K, kT = 0.02585 eV. For F3, the 10 largest terms g exp(−ΔE/kT), with ΔE in eV for the cell of 40 atoms above its lowest ordering, and g the number of arrangements that an ordering stands for:
6 × exp(−0.0000/0.02585) = 6
6 × exp(−0.0001/0.02585) = 5.972
6 × exp(−0.2722/0.02585) = 0.0001605
6 × exp(−0.2725/0.02585) = 0.0001587
2 × exp(−0.5341/0.02585) = 2.129e-09
6 × exp(−0.7287/0.02585) = 3.442e-12
6 × exp(−1.4004/0.02585) = 1.786e-23
6 × exp(−1.4995/0.02585) = 3.873e-25
6 × exp(−1.5896/0.02585) = 1.186e-26
6 × exp(−1.6588/0.02585) = 8.145e-28
Z = 11.97, so F = −kT ln Z = -0.0642 eV for the cell, or -1.60 meV/atom. The mean ΔE is 0.0001 eV, so S = ln Z + ⟨ΔE⟩/kT = 2.483 + 0.003 = 2.485 k for the cell, against ln 56 = 4.025 k for a random arrangement.

At 900 K, kT = 0.07756 eV. For F3, the 10 largest terms g exp(−ΔE/kT), with ΔE in eV for the cell of 40 atoms above its lowest ordering, and g the number of arrangements that an ordering stands for:
6 × exp(−0.0000/0.07756) = 6
6 × exp(−0.0001/0.07756) = 5.991
6 × exp(−0.2722/0.07756) = 0.1794
6 × exp(−0.2725/0.07756) = 0.1788
2 × exp(−0.5341/0.07756) = 0.002042
6 × exp(−0.7287/0.07756) = 0.0004986
6 × exp(−1.4004/0.07756) = 8.63e-08
6 × exp(−1.4995/0.07756) = 2.407e-08
6 × exp(−1.5896/0.07756) = 7.53e-09
6 × exp(−1.6588/0.07756) = 3.084e-09
Z = 12.35, so F = −kT ln Z = -0.1950 eV for the cell, or -4.87 meV/atom. The mean ΔE is 0.0081 eV, so S = ln Z + ⟨ΔE⟩/kT = 2.514 + 0.104 = 2.618 k for the cell, against ln 56 = 4.025 k for a random arrangement.

For F3 against temperature: the mean energy and the free energy of the arrangements (meV/atom above the lowest state, without vibrations), their entropy and heat capacity (k per atom), the lowest ordering's share, and the Warren–Cowley parameters of nearest shared sites (Sc-Ce), which are negative where unlike neighbours are commoner than by chance. Where the atoms' sizes differ much, that shell can miss the longer bonds, and since the parameters are normalised by the overall composition they can then pass their usual bounds. An ordering's symmetry copies count as arrangements here. A random arrangement's entropy is 0.101 k per atom.
100 K: E +20.4, F +19.8, S 0.062, C 0.000, lowest 50%, α -0.24
200 K: E +20.4, F +19.3, S 0.062, C 0.000, lowest 50%, α -0.24
300 K: E +20.4, F +18.8, S 0.062, C 0.000, lowest 50%, α -0.24
450 K: E +20.4, F +18.0, S 0.062, C 0.001, lowest 50%, α -0.24
600 K: E +20.4, F +17.2, S 0.063, C 0.004, lowest 50%, α -0.24
750 K: E +20.5, F +16.3, S 0.064, C 0.006, lowest 49%, α -0.24
900 K: E +20.6, F +15.5, S 0.065, C 0.009, lowest 49%, α -0.24
1050 K: E +20.7, F +14.6, S 0.067, C 0.011, lowest 48%, α -0.24
1200 K: E +20.8, F +13.8, S 0.068, C 0.012, lowest 47%, α -0.24
1500 K: E +21.2, F +12.0, S 0.071, C 0.013, lowest 44%, α -0.24
1800 K: E +21.5, F +10.1, S 0.074, C 0.013, lowest 42%, α -0.24

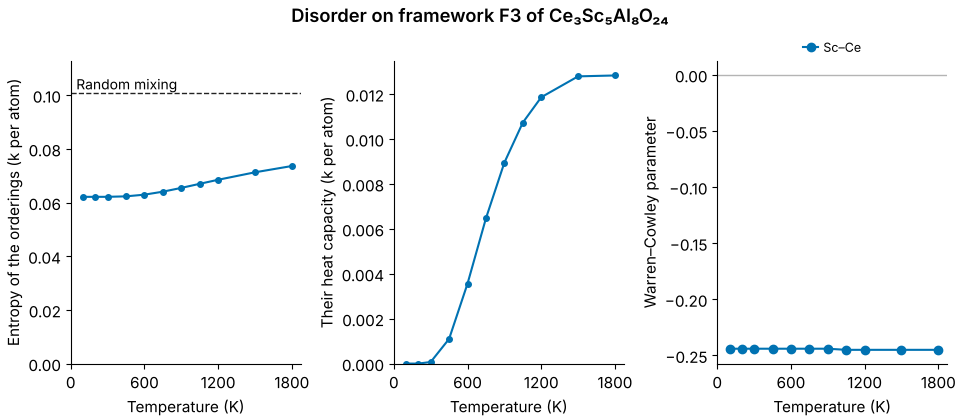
The orderings of framework F3 in equilibrium, without vibrations. Their entropy is 0.062 k per atom at 300 K and 0.065 at 900 K, against 0.101 for random mixing. A negative Warren–Cowley parameter means that unlike neighbours are commoner than by chance.

The lowest ordering of F3:
P1; a 7.231, b 7.387, c 7.433, α 90.1, β 90.0, γ 90.0
Ce 0.266 0.249 0.921
Ce 0.761 0.751 0.422
Ce 0.750 0.742 0.923
Sc 0.765 0.186 0.916
Sc 0.266 0.681 0.418
Sc 0.760 0.257 0.338
Sc 0.266 0.755 0.848
Sc 0.208 0.247 0.419
Al 0.522 0.481 0.663
Al 0.005 0.489 0.673
Al 0.500 0.998 0.179
Al 0.509 0.500 0.168
Al 0.015 0.009 0.663
Al 0.512 0.017 0.651
Al 0.017 0.506 0.161
Al 0.026 0.992 0.171
O 0.767 0.977 0.135
O 0.972 0.065 0.418
O 0.765 0.539 0.158
O 0.465 0.954 0.923
O 0.967 0.255 0.117
O 0.555 0.250 0.738
O 0.979 0.441 0.422
O 0.264 0.457 0.621
O 0.559 0.455 0.419
O 0.461 0.757 0.621
O 0.978 0.251 0.738
O 0.264 0.067 0.632
O 0.463 0.551 0.919
O 0.263 0.454 0.221
O 0.063 0.953 0.920
O 0.052 0.750 0.236
O 0.475 0.751 0.232
O 0.067 0.755 0.619
O 0.564 0.254 0.116
O 0.765 0.969 0.708
O 0.263 0.068 0.210
O 0.063 0.556 0.918
O 0.572 0.052 0.416
O 0.764 0.550 0.686
Ce has 7 or 12 O at 2.26–2.78 Å (uncounted ones from 2.75); Sc has 6 or 7 O at 2.07–2.48 Å (uncounted ones from 2.56); Al has 6 O at 1.81–2.11 Å.
Volume 9.93 Å³/atom. Energy +20.4 meV/atom.

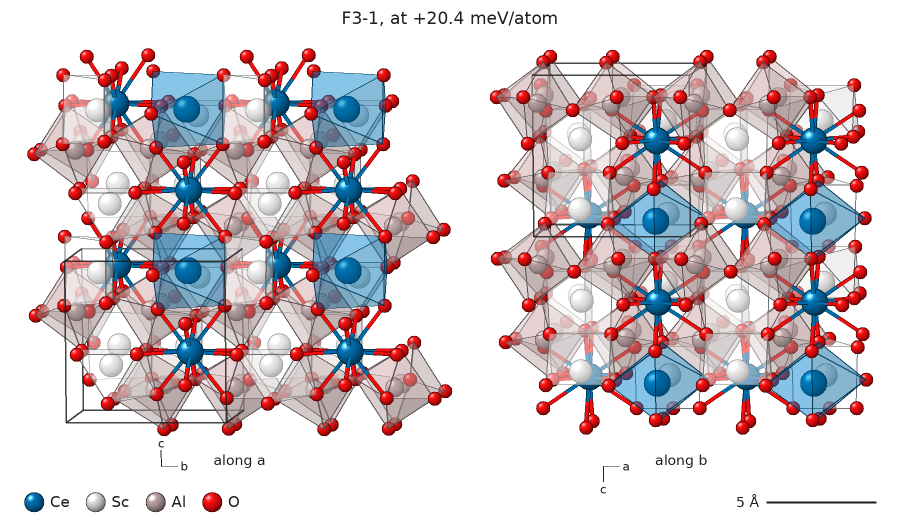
F3-1, at +20.4 meV/atom, seen along a (left) and along b (right), with its conventional cell outlined. Polyhedra are drawn round Ce, Sc and Al where four to nine neighbours enclose it.

The special quasirandom structure of F3, relaxed:
Pm; a 7.295, b 7.287, c 7.470, α 90.0, β 90.3, γ 90.0
Ce 1b 0.247 0.500 0.914
Ce 1a 0.246 0.000 0.895
Ce 1b 0.751 0.500 0.945
Sc 1a 0.748 0.000 0.414
Sc 1a 0.757 0.000 0.848
Sc 1b 0.692 0.500 0.439
Sc 1a 0.229 0.000 0.391
Sc 1b 0.249 0.500 0.356
Al 2c 0.491 0.248 0.658
Al 2c 0.994 0.245 0.180
Al 2c 0.505 0.240 0.177
Al 2c 0.003 0.744 0.648
O 1a 0.967 0.000 0.239
O 2c 0.072 0.719 0.417
O 1a 0.526 0.000 0.248
O 2c 0.950 0.207 0.925
O 2c 0.252 0.794 0.147
O 2c 0.248 0.275 0.715
O 2c 0.462 0.686 0.421
O 1b 0.546 0.500 0.701
O 2c 0.747 0.200 0.615
O 1b 0.945 0.500 0.683
O 2c 0.550 0.199 0.921
O 1b 0.468 0.500 0.133
O 2c 0.750 0.705 0.233
O 1a 0.035 0.000 0.626
O 1b 0.038 0.500 0.143
O 1a 0.445 0.000 0.613
Ce has 4 or 10 O at 2.21–2.66 Å (uncounted ones from 2.71); Sc has 4 to 8 O at 2.03–2.59 Å (uncounted ones from 2.54); Al has 6 O at 1.81–2.13 Å.
Volume 9.93 Å³/atom. Energy +60.9 meV/atom.

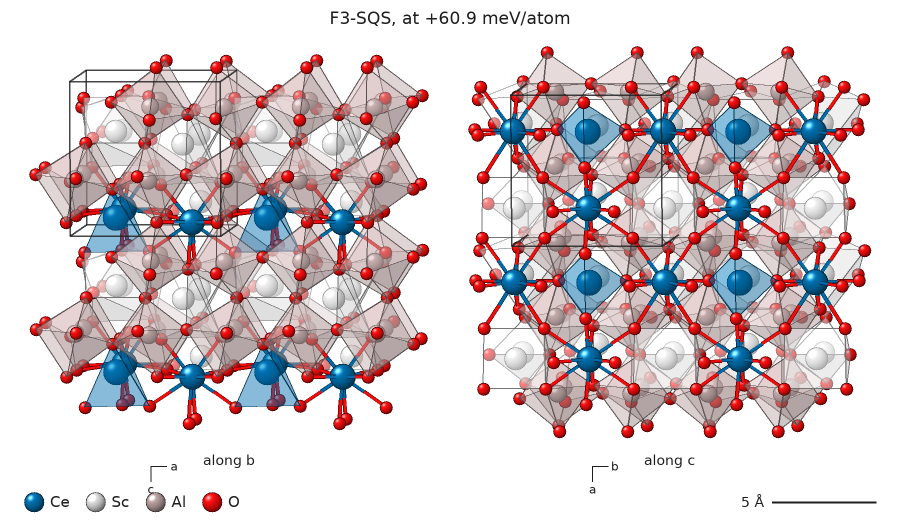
F3-SQS, at +60.9 meV/atom, seen along b (left) and along c (right), with its conventional cell outlined. Polyhedra are drawn round Ce, Sc and Al where four to nine neighbours enclose it.

## Competing phases

133 phases of these elements were relaxed in the same potential. They are known or predicted structures, some with an element swapped. The lowest mixture of them with the composition Ce3Sc5Al8O24, by shares of the atoms, with formation energies in eV per atom:
0.3125 of Al2O3 (R-3c), -3.4591
0.3125 of Sc2O3 (Ia-3), -3.9356
The mixture's formation energy is -3.7005 and that of the lowest state of Ce3Sc5Al8O24 is -3.6552 eV per atom, so the crystal lies 45.3 meV/atom above the mixture at 0 K, without zero-point energy. A competing phase that the list lacks would raise that height.

Other phases, with the space group that each started in, its formation energy in eV per atom and its height in meV per atom above that mixture's plane, which isn't unique, as the mixture has fewer phases than elements:
CeO2 (Fm-3m) -3.778, 0
Sc3AlO6 (R-3) -3.810, +6
ScAlO3 (Pnma) -3.676, +22
Al2O3 (C2/m) -3.433, +26
ScAlO3 (P63/mmc) -3.671, +26
Al2O3 (Pna21) -3.430, +29
Sc2O3 (R-3c) -3.901, +34
ScAlO3 (P21/m) -3.656, +41
Ce17O32 (P-1) -3.765, +49
Ce13O24 (P1) -3.768, +57
Ce7O13 (R3) -3.764, +58
CeScO3 (Pnma) -3.884, +60
Ce11O20 (P-1) -3.768, +66
Sc2O3 (C2/m) -3.867, +68
Ce5O9 (P-1) -3.769, +71
Sc3AlO6 (Cmc21) -3.741, +76
Ce9O16 (P-1) -3.765, +83
Ce5O9 (I-4) -3.739, +101
Ce6ScO12 (R-3) -3.756, +112
Ce7O12 (R-3) -3.752, +118
Ce16O27 (P1) -3.749, +130
CeScO3 (P63cm) -3.793, +151
CeScO3 (P63/mmc) -3.786, +158
Ce3ScO6 (R-3) -3.766, +182
Ce2O3 (P-3m1) -3.730, +223
Ce2O3 (Ia-3) -3.727, +226
Ce2O3 (C2/m) -3.721, +231
Al5O8 (P63mc) -3.167, +271
ScO (Fm-3m) -3.109, +1084
CeO (Fm-3m) -3.120, +1094
Ce4O3 (Pm-3m) -2.661, +1739
Sc2O (I41/amd) -2.138, +2483
O2 (C2/m) 0.000, +2909
O2 (P41212) 0.000, +2909
Sc5O2 (C2/c) -1.770, +2972
Sc3AlO (Pm-3m) -1.537, +3187
Sc3O (P63/mcm) -1.574, +3260
Sc9Al3O2 (P-3m1) -1.165, +3690
Sc4O (Cmce) -1.243, +3720
Sc6Al2O (Fm-3m) -0.950, +3976
CeAl3 (P63/mmc) -0.490, +4103
Ce3Al11 (Immm) -0.430, +4119
ScAl3 (Pm-3m) -0.457, +4125
CeAl3 (R-3m) -0.465, +4128
CeAl2 (Fd-3m) -0.552, +4144
CeAl4 (Imma) -0.385, +4146
CeAl3 (P63/mmc) -0.443, +4150
ScAl3 (R-3m) -0.431, +4151
CeAl2 (P63/mmc) -0.542, +4154
CeAl4 (I4/mmm) -0.369, +4162
Ce2Al7 (Pbam) -0.393, +4166
CeAl2 (P6/mmm) -0.530, +4166
ScAl3 (P63/mmc) -0.409, +4174
ScAl2 (Fd-3m) -0.496, +4186
ScAl2 (P6/mmm) -0.473, +4209
CeScAl4 (F-43m) -0.475, +4214
CeAl5 (P6322) -0.275, +4216
CeAl6 (P4/nbm) -0.235, +4226
ScAl2 (Cmmm) -0.452, +4230
ScAl7 (Fm-3m) -0.178, +4256
CeAl12 (I4/mmm) -0.115, +4265
Sc3Al5 (Pnma) -0.451, +4280
CeAl11 (I41/amd) -0.104, +4284
Al (Fm-3m) 0.000, +4285
Al (P63/mmc) 0.014, +4299
Sc2Al3 (Fdd2) -0.442, +4320
Al (P63/mmc) 0.035, +4320
Al (Im-3m) 0.105, +4390
ScAl (Pbam) -0.469, +4412
ScAl (Pm-3m) -0.462, +4418
ScAl (P4/mmm) -0.456, +4424
ScAl (Cmcm) -0.433, +4447
CeAl (Cmcm) -0.445, +4456
CeAl (Pbcm) -0.443, +4458
CeAl (Pm-3m) -0.408, +4494
CeAl (Cmcm) -0.383, +4518
Sc5Al4 (P63/mcm) -0.395, +4552
Ce16Al13 (P-62m) -0.393, +4572
Sc3Al2 (P42/mnm) -0.380, +4620
Sc3Al2 (I4/mcm) -0.375, +4625
Ce4Al3 (P6/mmm) -0.338, +4651
Ce17Al12 (I-43m) -0.355, +4652
Sc5Al3 (C2/m) -0.355, +4674
Sc5Al3 (P63/mcm) -0.347, +4683
Ce3Al2 (P42/mnm) -0.331, +4694
Sc2Al (P63/mmc) -0.368, +4711
Sc2Al (Pnma) -0.368, +4711
Ce19Al13 (P4/m) -0.301, +4716
Ce5Al3 (I4/mcm) -0.315, +4740
Sc7Al3 (Immm) -0.315, +4804
Ce2Al (Pnma) -0.288, +4819
Ce2Al (P63/mmc) -0.288, +4819
Ce2Al (P63/mmc) -0.269, +4838
Sc5Al2 (R-3m) -0.265, +4871
Sc3Al (P63/mmc) -0.273, +4905
Ce5Al2 (C2/m) -0.230, +4935
Sc3Al (Pm-3m) -0.242, +4936
Ce3Al (P21/m) -0.238, +4972
Ce3Al (P63/mmc) -0.238, +4972
Ce3Al (Pm-3m) -0.230, +4980
Ce2ScAl (Cmcm) -0.217, +4983
Ce8Al3 (Immm) -0.137, +5045
Sc5Al (Cmmm) -0.140, +5138
Ce5Al (P6/mmm) -0.082, +5231
Sc8Al (I4/mmm) -0.056, +5288
Ce7Al (Fm-3m) -0.067, +5297
Ce8Al (I4/mmm) -0.056, +5325
Sc (P63/mmc) 0.000, +5476
CeSc5 (R32) 0.033, +5516
Ce (C2/m) 0.000, +5518
Ce (Fm-3m) 0.000, +5518
Ce (P63/mmc) 0.003, +5521
CeSc3 (P63/mmc) 0.045, +5532
CeSc4 (C2/m) 0.048, +5533
Sc (Fm-3m) 0.056, +5533
CeSc (R-3m) 0.040, +5537
CeSc7 (Fm-3m) 0.062, +5544
Ce3Sc (R-3m) 0.044, +5552
Ce3Sc2 (R-3m) 0.057, +5558
Sc (Im-3m) 0.091, +5567

## The polymorphs against temperature

A polymorph is one ordered structure, or one framework with all its orderings, and states of nearly the same structure count as one. Its free energy is its static energy, with the free energy of its own orderings if it has any, plus harmonic vibrations, which for a framework are interpolated between those of up to three orderings. The symmetry copies of a framework's lowest ordering don't count as entropy in it. Polymorphs don't mix: at each temperature the crystal takes the one of lowest free energy. The harmonic estimate flatters floppy frameworks, above all when hot, and knows nothing of melting. Orderings are worked out for only a few frameworks at most, so any other polymorph has no entropy of mixing, and its free energy is an upper bound.

The polymorphs in order of free energy at 300 K, with the space group (at a tolerance of its own, so it can differ from the other tables') and the volume in Å³/atom of the lowest state, and the energy in meV per atom above the products: static, and then the free energy at 100, 300, 600 and 900 K:
F1, P1, 11.92: +45.3; +44.7, +42.0, +37.5, +33.1 (orderings of one framework)
F2, P1, 9.81: +62.8; +60.9, +59.9, +57.9, +55.6 (orderings of one framework)
F3, P1, 9.93: +65.7; +63.8, +62.5, +60.1, +57.5 (orderings of one framework)
S4, Pm, 9.89: +66.4; +64.9, +64.7, +63.8, +62.8
S9, P1, 9.84: +71.8; +70.0, +68.8, +66.5, +64.1
S17, Pm, 9.92: +74.2; +72.4, +71.7, +70.2, +68.4
S29, P1, 9.91: +77.9; +75.8, +74.4, +71.7, +68.8
S24, P1, 9.96: +77.2; +75.3, +74.5, +72.6, +70.6
S33, P1, 11.87: +79.0; +77.7, +74.5, +69.0, +63.5
S40, P1, 11.83: +80.7; +79.4, +76.6, +71.8, +67.1
S45, P1, 11.88: +81.3; +80.2, +77.3, +72.3, +67.4
S48, P1, 11.84: +82.2; +80.7, +77.6, +72.2, +66.8
S50, P1, 11.87: +82.6; +81.1, +78.0, +72.8, +67.5
S41, P1, 10.08: +80.7; +78.9, +78.2, +76.5, +74.6
S44, P1, 10.04: +81.2; +79.1, +78.2, +76.2, +74.0
S58, P1, 11.85: +84.0; +82.4, +79.1, +73.4, +67.8
S59, P1, 11.87: +84.1; +82.5, +79.2, +73.4, +67.8
S62, P1, 11.84: +84.8; +83.6, +80.5, +75.3, +70.1

Would Ce3Sc5Al8O24 split into other compounds? At each temperature in K, its lowest polymorph, that polymorph's free energy in meV per atom above the products', so that it splits where this is positive, and the reaction:

The products are the lowest mixture of the competing phases at each temperature, as ordered harmonic solids or ideal gases at 1 bar. There are no liquids, so a temperature at which a gas appears is rough. They form no solid solutions, which flatters a hot crystal. Nothing here says how fast it would split.

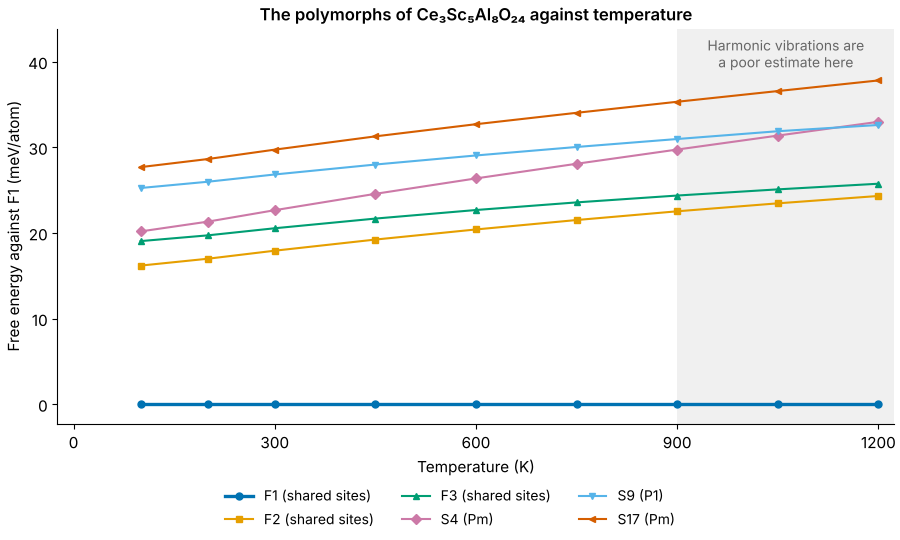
The free energies of the 6 polymorphs that come nearest to the lowest at some temperature up to 900 K, each with harmonic vibrations and any orderings of its own. The lowest is F1 from 100 to 900 K. The next is F2 at 300 K, 17.9 meV/atom higher, and F2 at 900 K, 22.5 meV/atom higher.

